# Charges and bonding: Zn3BP3O12, polymorph S1

The nominal charges in Zn3BP3O12 are Zn +2, B +3, P +5 and O -2.

It is one ordered structure, in space group Cc.

Bader's analysis divides space at the surfaces across which the electron density has no gradient, so that each nucleus has a basin. The basins were found in the density of all electrons, rebuilt from the projector-augmented waves, with the weights of Yu and Trinkle in critic2. The smooth valence density was then added up in them, since a grid can't resolve the cusps at the nuclei.

The cell has 38 atoms, and these vectors in Å, which fix the axes x, y and z and all fractional coordinates: a₁ = (-7.0781, 0.0000, 0.0335); a₂ = (-3.5390, 7.0089, 0.0167); a₃ = (1.6686, 0.0000, -8.5305). The density is that of r²SCAN+rVV10 in VASP at 600 eV, on a 3×3×2 mesh of k-points, and is tabulated on a grid of 120×144×150 points.

```
       N       E                     dE             d eps       ncg     rms          rms(c)
DAV:   1    -0.342535700925E+03   -0.34254E+03   -0.80795E+00  4592   0.302E+01    0.328E+00
DAV:   2    -0.342380511463E+03    0.15519E+00   -0.10882E+00  4200   0.289E+01    0.211E+00
DAV:   3    -0.342386929048E+03   -0.64176E-02   -0.23972E-01  5088   0.711E+00    0.141E+00
DAV:   4    -0.342387633207E+03   -0.70416E-03   -0.26334E-02  4544   0.456E+00    0.467E-01
DAV:   5    -0.342387595163E+03    0.38044E-04   -0.69000E-03  4640   0.179E+00    0.685E-02
DAV:   6    -0.342387782959E+03   -0.18780E-03   -0.19597E-03  3968   0.753E-01    0.539E-02
DAV:   7    -0.342387811458E+03   -0.28499E-04   -0.46524E-04  3784   0.736E-01    0.194E-02
DAV:   8    -0.342387798397E+03    0.13061E-04   -0.13067E-04  3512   0.286E-01    0.725E-03
DAV:   9    -0.342387794104E+03    0.42922E-05   -0.12541E-05  2160   0.117E-01
   1 F= -.34238779E+03 E0= -.34238779E+03  d E =-.378091E-19
```

This is critic2's table, with the atoms in order of atomic number. Volumes are in bohr³, each of 0.14818 Å³. The last column has the valence electrons in each basin, and the columns cp, ncp and mult, which label the sites, aren't used. Nor are Pop and Lap, the sums of the whole density and its Laplacian, which the cusps spoil.

```
* Integrated atomic properties
# Integrable properties 1 to 4
# Id   cp   ncp   Name  Z   mult     Volume            Pop             Lap          electrons
  1    1    1      B    5   --   7.71252293E+00  2.54408540E+00 -1.23458796E-01  5.50392934E-01
  2    2    1      B    5   --   7.72556686E+00  2.54445628E+00 -1.92209727E-02  5.50821823E-01
  3    3    2      O    8   --   9.56391633E+01  9.49914424E+00  2.94498287E-01  7.48403466E+00
  4    4    3      O    8   --   8.19892841E+01  9.54245209E+00  3.81581960E-01  7.54154762E+00
  5    5    4      O    8   --   9.81367114E+01  9.57580278E+00 -2.10921462E-01  7.57786021E+00
  6    6    5      O    8   --   9.40369392E+01  9.49871834E+00 -1.49794511E+00  7.44428748E+00
  7    7    6      O    8   --   9.46489942E+01  9.45446209E+00 -9.90621295E-02  7.45784411E+00
  8    8    7      O    8   --   1.04664923E+02  9.46109118E+00 -1.64785337E-02  7.46640520E+00
  9    9    8      O    8   --   9.61576467E+01  9.47890105E+00  6.18248041E-01  7.48454515E+00
  10   10   9      O    8   --   9.85384422E+01  9.47427140E+00 -1.73245240E+00  7.47400665E+00
  11   11   10     O    8   --   9.17988411E+01  9.58536294E+00 -4.98296729E-02  7.58870340E+00
  12   12   11     O    8   --   9.82979598E+01  9.43744951E+00 -1.78813466E-02  7.43372852E+00
  13   13   12     O    8   --   8.58593453E+01  9.58291441E+00  7.06895042E-01  7.58195305E+00
  14   14   13     O    8   --   1.12572261E+02  9.47685681E+00 -3.80632454E-01  7.48043988E+00
  15   15   5      O    8   --   9.39413163E+01  9.45483691E+00 -1.40049343E+00  7.44359044E+00
  16   16   10     O    8   --   9.22095721E+01  9.60113682E+00 -1.57453603E-02  7.59281402E+00
  17   17   4      O    8   --   9.83022983E+01  9.56703987E+00 -1.24901291E-01  7.57897328E+00
  18   18   2      O    8   --   9.59065598E+01  9.48691650E+00  2.48667802E-01  7.48595074E+00
  19   19   13     O    8   --   1.13189242E+02  9.48196025E+00 -3.32119774E+00  7.48250957E+00
  20   20   8      O    8   --   9.61202443E+01  9.47892306E+00 -1.62690837E-01  7.48329090E+00
  21   21   7      O    8   --   1.04759696E+02  9.45786868E+00  4.75922634E-02  7.46720332E+00
  22   22   11     O    8   --   9.87110357E+01  9.49987092E+00 -1.20404874E+00  7.43604501E+00
  23   23   3      O    8   --   8.14314205E+01  9.55021056E+00  4.47676511E-02  7.53535473E+00
  24   24   9      O    8   --   9.81170123E+01  9.50316653E+00 -1.37337527E+00  7.47208748E+00
  25   25   12     O    8   --   8.57334490E+01  9.59581747E+00  1.21269648E+00  7.58145121E+00
  26   26   6      O    8   --   9.40478497E+01  9.45371282E+00 -6.28050114E-01  7.45397048E+00
  27   27   14     P    15  --   1.95145518E+01  1.14019537E+01 -2.17183648E-01  1.21519965E+00
  28   28   15     P    15  --   1.97145948E+01  1.10450516E+01 -6.92701740E-01  1.23558765E+00
  29   29   16     P    15  --   2.00135155E+01  1.13920782E+01 -5.16149225E-01  1.25786399E+00
  30   30   14     P    15  --   1.95853032E+01  1.12168914E+01  2.98613743E+00  1.21678090E+00
  31   31   16     P    15  --   2.00715988E+01  1.14010800E+01  9.99964869E-01  1.26028420E+00
  32   32   15     P    15  --   1.96870192E+01  1.10294732E+01  1.96199128E-01  1.23449511E+00
  33   33   17     Zn   30  --   7.05420398E+01  2.75167444E+01 -2.48528743E-01  1.05895588E+01
  34   34   18     Zn   30  --   6.73907235E+01  2.79367788E+01  1.59871310E+00  1.05649234E+01
  35   35   19     Zn   30  --   6.91607116E+01  2.82357738E+01  1.70304890E+00  1.05698574E+01
  36   36   17     Zn   30  --   7.06208468E+01  2.76266818E+01 -1.63252128E-01  1.05899299E+01
  37   37   19     Zn   30  --   6.93077568E+01  2.79153456E+01  1.60816901E+00  1.05705171E+01
  38   38   18     Zn   30  --   6.73749245E+01  2.78143487E+01  1.56902118E+00  1.05651928E+01
------------------------------------------------------------------------------------------------
  Sum                            2.85323188E+03  4.67819630E+02 -7.79487586E-12  2.52000003E+02
```

critic2 took 10.1 s, reading the grids included, with 16 threads (AMD EPYC).

The basins hold 252.000 of the cell's 252 valence electrons, and fill 422.81 of its 422.81 Å³. An atom's charge is the valence count that the calculation gives it, less the electrons N in its basin. Its radius is that of a sphere of the basin's volume.

| Site | Atoms | Fractional position | Valence | N | Charge (e) | Volume (Å³) | Radius (Å) |
| --- | --- | --- | --- | --- | --- | --- | --- |
| Zn1 | 2 | 0.535 0.968 0.696 | 12 | 10.590 | +1.410 | 10.46 | 1.36 |
| Zn2 | 2 | 0.468 0.441 0.548 | 12 | 10.565 | +1.435 | 9.99 | 1.34 |
| Zn3 | 2 | 0.007 0.600 0.671 | 12 | 10.570 | +1.430 | 10.26 | 1.35 |
| B | 2 | 0.153 0.002 0.926 | 3 | 0.551 | +2.449 | 1.14 | 0.65 |
| P1 | 2 | 0.916 0.028 0.635 | 5 | 1.216 | +3.784 | 2.90 | 0.88 |
| P2 | 2 | 0.477 0.670 0.878 | 5 | 1.235 | +3.765 | 2.92 | 0.89 |
| P3 | 2 | 0.273 0.294 0.913 | 5 | 1.259 | +3.741 | 2.97 | 0.89 |
| O1 | 2 | 0.742 0.606 0.549 | 6 | 7.485 | -1.485 | 14.19 | 1.50 |
| O2 | 2 | 0.273 0.118 0.996 | 6 | 7.538 | -1.538 | 12.11 | 1.42 |
| O3 | 2 | 0.958 0.065 0.990 | 6 | 7.578 | -1.578 | 14.55 | 1.51 |
| O4 | 2 | 0.158 0.488 0.494 | 6 | 7.444 | -1.444 | 13.93 | 1.49 |
| O5 | 2 | 0.847 0.885 0.689 | 6 | 7.456 | -1.456 | 13.98 | 1.49 |
| O6 | 2 | 0.405 0.217 0.784 | 6 | 7.467 | -1.467 | 15.52 | 1.55 |
| O7 | 2 | 0.599 0.775 0.844 | 6 | 7.484 | -1.484 | 14.25 | 1.50 |
| O8 | 2 | 0.371 0.598 0.735 | 6 | 7.473 | -1.473 | 14.57 | 1.52 |
| O9 | 2 | 0.295 0.805 0.969 | 6 | 7.591 | -1.591 | 13.63 | 1.48 |
| O10 | 2 | 0.038 0.437 0.848 | 6 | 7.435 | -1.435 | 14.60 | 1.52 |
| O11 | 2 | 0.104 0.036 0.759 | 6 | 7.582 | -1.582 | 12.71 | 1.45 |
| O12 | 2 | 0.729 0.219 0.605 | 6 | 7.481 | -1.481 | 16.73 | 1.59 |

For an error bar the charges were found again in r²SCAN with lighter settings: 500 eV, a 2×2×1 mesh, a grid of 100×108×120 points and no rVV10.

```
* Integrated atomic properties
# Integrable properties 1 to 4
# Id   cp   ncp   Name  Z   mult     Volume            Pop             Lap          electrons
  1    1    1      B    5   --   7.86744586E+00  2.55450954E+00 -3.55922704E-02  5.60000708E-01
  2    2    1      B    5   --   7.87105053E+00  2.55441255E+00  1.33121226E-01  5.60108775E-01
  3    3    2      O    8   --   9.57497752E+01  9.47386963E+00 -5.16675000E-01  7.47995867E+00
  4    4    3      O    8   --   8.16923612E+01  9.51401609E+00  5.56910784E-02  7.53562039E+00
  5    5    4      O    8   --   9.83676270E+01  9.63651992E+00  7.31263923E-01  7.57337871E+00
  6    6    5      O    8   --   9.38664822E+01  9.42348394E+00  2.87488687E-01  7.43852646E+00
  7    7    6      O    8   --   9.44632150E+01  9.42067754E+00 -3.27410984E-01  7.45302338E+00
  8    8    7      O    8   --   1.04571807E+02  9.46890184E+00 -3.55935990E-01  7.46205098E+00
  9    9    8      O    8   --   9.61461458E+01  9.48184015E+00  5.42544557E-01  7.47957649E+00
  10   10   9      O    8   --   9.83549877E+01  9.47052896E+00  2.46470246E-01  7.46789673E+00
  11   11   10     O    8   --   9.16437351E+01  9.56544344E+00 -7.93859088E-02  7.58161319E+00
  12   12   11     O    8   --   9.82945209E+01  9.46861379E+00 -1.73939143E-01  7.43010674E+00
  13   13   12     O    8   --   8.59396377E+01  9.63024767E+00  5.16466413E-01  7.57644165E+00
  14   14   13     O    8   --   1.12469238E+02  9.44194400E+00 -1.46219795E-01  7.47470287E+00
  15   15   5      O    8   --   9.38307068E+01  9.42856929E+00  2.66497476E+00  7.43823307E+00
  16   16   10     O    8   --   9.17870953E+01  9.61613602E+00  3.52590260E-02  7.58302638E+00
  17   17   4      O    8   --   9.84298216E+01  9.59810128E+00 -3.91458853E-01  7.57375163E+00
  18   18   2      O    8   --   9.58500670E+01  9.47629836E+00 -8.43081180E-02  7.48074087E+00
  19   19   13     O    8   --   1.12695775E+02  9.44772044E+00  1.05249614E+00  7.47550949E+00
  20   20   8      O    8   --   9.61303426E+01  9.45968394E+00 -5.28249252E-01  7.47907447E+00
  21   21   7      O    8   --   1.04615140E+02  9.48304769E+00 -3.49300933E-01  7.46224432E+00
  22   22   11     O    8   --   9.84441190E+01  9.41366227E+00  7.40751497E-01  7.43122786E+00
  23   23   3      O    8   --   8.14938822E+01  9.50972456E+00  1.39956064E-01  7.53339704E+00
  24   24   9      O    8   --   9.81991450E+01  9.47432267E+00 -7.02499032E-01  7.46717103E+00
  25   25   12     O    8   --   8.58979117E+01  9.78464732E+00  7.37026537E-01  7.57628826E+00
  26   26   6      O    8   --   9.42545559E+01  9.41677706E+00  3.79300175E-01  7.45150635E+00
  27   27   14     P    15  --   1.97640423E+01  1.10965348E+01  7.10579969E-01  1.23264903E+00
  28   28   15     P    15  --   2.00305700E+01  1.09440375E+01 -3.94396918E-01  1.25579531E+00
  29   29   16     P    15  --   2.02775090E+01  1.09345175E+01  1.53355081E-01  1.27690733E+00
  30   30   14     P    15  --   1.97941539E+01  1.11612309E+01 -1.21683392E+00  1.23334133E+00
  31   31   16     P    15  --   2.02954918E+01  1.10309911E+01 -5.07505973E-01  1.27768327E+00
  32   32   15     P    15  --   2.00242136E+01  1.08359293E+01  1.26719511E-02  1.25553038E+00
  33   33   17     Zn   30  --   7.04828858E+01  2.70968462E+01 -2.48038926E-01  1.05878962E+01
  34   34   18     Zn   30  --   6.73809109E+01  2.76591095E+01  7.95398342E-02  1.05642553E+01
  35   35   19     Zn   30  --   6.91579963E+01  2.72382987E+01  8.56116269E-02  1.05690959E+01
  36   36   17     Zn   30  --   7.05101937E+01  2.70952977E+01 -5.38338535E-01  1.05880452E+01
  37   37   19     Zn   30  --   6.92154314E+01  2.75184169E+01 -2.47536816E-01  1.05693157E+01
  38   38   18     Zn   30  --   6.73718930E+01  2.83117354E+01 -2.46094242E+00  1.05643073E+01
------------------------------------------------------------------------------------------------
  Sum                            2.85323188E+03  4.64136645E+02 -1.89315230E-12  2.51999999E+02
```

critic2 took 4.4 s, reading the grids included, with 16 threads (AMD EPYC).

Then they were found with those settings in the hybrid HSE06.

```
       N       E                     dE             d eps       ncg     rms          rms(c)
DAV:   1    -0.312329313419E+03   -0.31233E+03   -0.21267E+00  1584   0.609E+01    0.118E+00
DAV:   2    -0.312434343266E+03   -0.10503E+00   -0.99614E-01  1360   0.557E+00    0.147E+00
DAV:   3    -0.312426696220E+03    0.76470E-02   -0.43776E-02  1680   0.379E+00    0.126E+00
DAV:   4    -0.312423817260E+03    0.28790E-02   -0.19776E-02  1632   0.203E+00    0.931E-01
DAV:   5    -0.312423348911E+03    0.46835E-03   -0.15971E-03   784   0.585E-01    0.696E-01
DAV:   6    -0.312423196311E+03    0.15260E-03   -0.24262E-03   864   0.239E-01    0.519E-01
DAV:   7    -0.312423100919E+03    0.95392E-04   -0.51420E-04   576   0.177E-01    0.389E-01
DAV:   8    -0.312423043229E+03    0.57690E-04   -0.30828E-04   576   0.199E-01    0.292E-01
DAV:   9    -0.312423037826E+03    0.54032E-05   -0.38361E-04   576   0.145E-01    0.219E-01
DAV:  10    -0.312423046193E+03   -0.83673E-05   -0.25411E-04   576   0.231E-01    0.164E-01
DAV:  11    -0.312423064487E+03   -0.18293E-04   -0.24598E-04   576   0.130E-01    0.122E-01
DAV:  12    -0.312423083011E+03   -0.18524E-04   -0.18902E-04   576   0.196E-01    0.919E-02
DAV:  13    -0.312423096520E+03   -0.13509E-04   -0.12942E-04   576   0.129E-01    0.684E-02
DAV:  14    -0.312423109669E+03   -0.13149E-04   -0.11732E-04   576   0.130E-01
   1 F= -.31242311E+03 E0= -.31242311E+03  d E =-.630334E-19
```

```
* Integrated atomic properties
# Integrable properties 1 to 4
# Id   cp   ncp   Name  Z   mult     Volume            Pop             Lap          electrons
  1    1    1      B    5   --   8.10268787E+00  2.57485031E+00 -1.87280344E-02  5.80220342E-01
  2    2    1      B    5   --   8.10601377E+00  2.57471675E+00  1.19558176E-01  5.80291966E-01
  3    3    2      O    8   --   9.59711819E+01  9.47484196E+00 -4.89469905E-01  7.48088413E+00
  4    4    3      O    8   --   8.17865500E+01  9.51021010E+00 -4.24315469E-02  7.53171240E+00
  5    5    4      O    8   --   9.84006502E+01  9.62921566E+00  7.92024313E-01  7.56613575E+00
  6    6    5      O    8   --   9.40856610E+01  9.42487424E+00  2.91175033E-01  7.43983536E+00
  7    7    6      O    8   --   9.47536619E+01  9.42183588E+00 -2.72073069E-01  7.45414924E+00
  8    8    7      O    8   --   1.04968302E+02  9.47071700E+00 -3.31915292E-01  7.46394925E+00
  9    9    8      O    8   --   9.64761018E+01  9.48347611E+00  6.03515479E-01  7.48118764E+00
  10   10   9      O    8   --   9.86637932E+01  9.47338872E+00  2.17788110E-01  7.47072160E+00
  11   11   10     O    8   --   9.17067581E+01  9.55916552E+00 -9.52554539E-02  7.57531339E+00
  12   12   11     O    8   --   9.86301157E+01  9.47090135E+00 -1.87021733E-01  7.43244003E+00
  13   13   12     O    8   --   8.58917263E+01  9.62319740E+00  3.47324384E-01  7.56937504E+00
  14   14   13     O    8   --   1.12774904E+02  9.44230735E+00 -1.08564908E-01  7.47515982E+00
  15   15   5      O    8   --   9.40463469E+01  9.42993334E+00  2.73774875E+00  7.43952196E+00
  16   16   10     O    8   --   9.18513739E+01  9.60985850E+00  2.49092231E-02  7.57674892E+00
  17   17   4      O    8   --   9.84635672E+01  9.59081730E+00 -3.57602123E-01  7.56651274E+00
  18   18   2      O    8   --   9.60707565E+01  9.47723086E+00 -9.42074914E-02  7.48162748E+00
  19   19   13     O    8   --   1.12993101E+02  9.44800712E+00  1.09138560E+00  7.47589578E+00
  20   20   8      O    8   --   9.64603531E+01  9.46134877E+00 -5.49203673E-01  7.48070259E+00
  21   21   7      O    8   --   1.05004645E+02  9.48480144E+00 -3.53151943E-01  7.46408660E+00
  22   22   11     O    8   --   9.87818310E+01  9.41595505E+00  7.92087246E-01  7.43353998E+00
  23   23   3      O    8   --   8.15864099E+01  9.50590775E+00  1.36869899E-01  7.52947859E+00
  24   24   9      O    8   --   9.85116205E+01  9.47719965E+00 -7.51932323E-01  7.47001805E+00
  25   25   12     O    8   --   8.58514573E+01  9.77754130E+00  5.19695925E-01  7.56923502E+00
  26   26   6      O    8   --   9.45424689E+01  9.41792311E+00  4.01678369E-01  7.45261548E+00
  27   27   14     P    15  --   1.98313176E+01  1.11090512E+01  6.67642746E-01  1.24500555E+00
  28   28   15     P    15  --   2.00811405E+01  1.09561620E+01 -4.62849675E-01  1.26777470E+00
  29   29   16     P    15  --   2.03161729E+01  1.09454353E+01  1.44497006E-01  1.28771838E+00
  30   30   14     P    15  --   1.98621494E+01  1.11737723E+01 -1.15134918E+00  1.24572035E+00
  31   31   16     P    15  --   2.03336875E+01  1.10419085E+01 -5.37959963E-01  1.28849165E+00
  32   32   15     P    15  --   2.00747894E+01  1.08480312E+01  1.01345573E-02  1.26749021E+00
  33   33   17     Zn   30  --   6.94802463E+01  2.70819085E+01 -1.59553764E-01  1.05732165E+01
  34   34   18     Zn   30  --   6.64346558E+01  2.76448007E+01 -1.36157590E-02  1.05501099E+01
  35   35   19     Zn   30  --   6.81687485E+01  2.72237211E+01  1.35135381E-01  1.05546631E+01
  36   36   17     Zn   30  --   6.95087369E+01  2.70803665E+01 -2.89748380E-01  1.05733725E+01
  37   37   19     Zn   30  --   6.82256375E+01  2.75038343E+01 -1.52274508E-01  1.05548791E+01
  38   38   18     Zn   30  --   6.64325613E+01  2.82974549E+01 -2.61426148E+00  1.05501978E+01
------------------------------------------------------------------------------------------------
  Sum                            2.85323188E+03  4.64136669E+02 -1.05293552E-12  2.51999999E+02
```

The error bar is the root of the sum of the squares of the two changes in each element's mean. It covers the settings and the choice between these two functionals, and not the choice of how to divide space.

| Element | First run (e) | Lighter settings (e) | HSE06 (e) | ± |
| --- | --- | --- | --- | --- |
| Zn | +1.425 | +1.426 | +1.441 | 0.014 |
| B | +2.449 | +2.440 | +2.420 | 0.022 |
| P | +3.763 | +3.745 | +3.733 | 0.022 |
| O | -1.501 | -1.496 | -1.495 | 0.005 |

Hirshfeld's rule divides space otherwise. It shares the density at each point among the atoms in proportion to their free, neutral densities, and usually gives smaller charges. Here it was applied to the smooth valence density of the first run.

```
* Integrated atomic properties
# Integrable properties 1 to 4
# Id   cp   ncp   Name  Z   mult     Volume            Pop             Lap          electrons
  1    1    1      B    5   --   6.07094460E+01  4.75638293E+00  4.83048844E+00  2.77888732E+00
  2    2    1      B    5   --   6.07094221E+01  4.75630469E+00  4.83023612E+00  2.77888756E+00
  3    3    2      O    8   --   5.97159912E+01  8.31523010E+00 -2.38874060E+00  6.28908476E+00
  4    4    3      O    8   --   4.97533122E+01  8.19831861E+00 -2.92107388E+00  6.18698841E+00
  5    5    4      O    8   --   6.08602475E+01  8.21782909E+00 -2.79101819E+00  6.20700173E+00
  6    6    5      O    8   --   5.76194367E+01  8.31915661E+00 -2.44282255E+00  6.25491708E+00
  7    7    6      O    8   --   5.59225758E+01  8.25528603E+00 -2.51300405E+00  6.24872396E+00
  8    8    7      O    8   --   6.31505514E+01  8.28525938E+00 -2.34431346E+00  6.28000808E+00
  9    9    8      O    8   --   5.83145168E+01  8.29239642E+00 -2.41592268E+00  6.28781213E+00
  10   10   9      O    8   --   5.89409593E+01  8.28998556E+00 -2.45414593E+00  6.27968859E+00
  11   11   10     O    8   --   5.67354852E+01  8.22409730E+00 -2.83110227E+00  6.21495532E+00
  12   12   11     O    8   --   6.01094014E+01  8.26116513E+00 -2.43356653E+00  6.24819023E+00
  13   13   12     O    8   --   5.32870412E+01  8.21416899E+00 -2.91757153E+00  6.20039342E+00
  14   14   13     O    8   --   6.63669627E+01  8.28811390E+00 -2.33882304E+00  6.27975351E+00
  15   15   5      O    8   --   5.76195297E+01  8.27591264E+00 -2.44212944E+00  6.25491261E+00
  16   16   10     O    8   --   5.67355336E+01  8.23582790E+00 -2.83046284E+00  6.21495083E+00
  17   17   4      O    8   --   6.08602055E+01  8.20792080E+00 -2.79444852E+00  6.20698534E+00
  18   18   2      O    8   --   5.97160087E+01  8.30114605E+00 -2.38944102E+00  6.28909562E+00
  19   19   13     O    8   --   6.63668860E+01  8.29127014E+00 -2.33724847E+00  6.27974331E+00
  20   20   8      O    8   --   5.83145756E+01  8.29357204E+00 -2.41527406E+00  6.28779866E+00
  21   21   7      O    8   --   6.31504754E+01  8.28128449E+00 -2.34543420E+00  6.28000646E+00
  22   22   11     O    8   --   6.01095850E+01  8.32134828E+00 -2.43323282E+00  6.24819065E+00
  23   23   3      O    8   --   4.97533693E+01  8.21224036E+00 -2.92042898E+00  6.18699961E+00
  24   24   9      O    8   --   5.89409516E+01  8.32078368E+00 -2.45424429E+00  6.27969895E+00
  25   25   12     O    8   --   5.32870357E+01  8.22758436E+00 -2.91550242E+00  6.20039981E+00
  26   26   6      O    8   --   5.59225545E+01  8.25833764E+00 -2.51131676E+00  6.24873657E+00
  27   27   14     P    15  --   1.08471394E+02  1.46992117E+01  6.30421799E+00  4.54851700E+00
  28   28   15     P    15  --   1.03747656E+02  1.43603672E+01  6.23126692E+00  4.58564613E+00
  29   29   16     P    15  --   1.00688864E+02  1.46974266E+01  6.17992019E+00  4.59764092E+00
  30   30   14     P    15  --   1.08471431E+02  1.45124901E+01  6.29460196E+00  4.54850676E+00
  31   31   16     P    15  --   1.00689003E+02  1.47039806E+01  6.17966457E+00  4.59764861E+00
  32   32   15     P    15  --   1.03747680E+02  1.43458879E+01  6.23161729E+00  4.58565340E+00
  33   33   17     Zn   30  --   1.16187852E+02  2.84292361E+01  2.32933615E+00  1.15053397E+01
  34   34   18     Zn   30  --   1.18481510E+02  2.88725511E+01  2.45512665E+00  1.15039494E+01
  35   35   19     Zn   30  --   1.17552511E+02  2.91650063E+01  2.46384855E+00  1.15025079E+01
  36   36   17     Zn   30  --   1.16187807E+02  2.85387979E+01  2.32909208E+00  1.15053343E+01
  37   37   19     Zn   30  --   1.17552535E+02  2.88439098E+01  2.46620909E+00  1.15025017E+01
  38   38   18     Zn   30  --   1.18481580E+02  2.87498415E+01  2.45564254E+00  1.15039463E+01
------------------------------------------------------------------------------------------------
  Sum                            2.85323188E+03  4.67819630E+02 -9.33995103E-11  2.52000003E+02
```

critic2 took 16.9 s, reading the grids included, with 16 threads (AMD EPYC).

| Element | Valence | Mean N | Hirshfeld charge (e) | Bader charge (e) |
| --- | --- | --- | --- | --- |
| Zn | 12 | 11.504 | +0.496 | +1.425 |
| B | 3 | 2.779 | +0.221 | +2.449 |
| P | 5 | 4.577 | +0.423 | +3.763 |
| O | 6 | 6.248 | -0.248 | -1.501 |

The nominal charges are oxidation states that were assumed with the composition, and not calculated, so they need not be this structure's. Against them the mean Bader charges are Zn +1.42 for +2 (71%), B +2.45 for +3 (82%), P +3.76 for +5 (75%) and O -1.50 for -2 (75%).

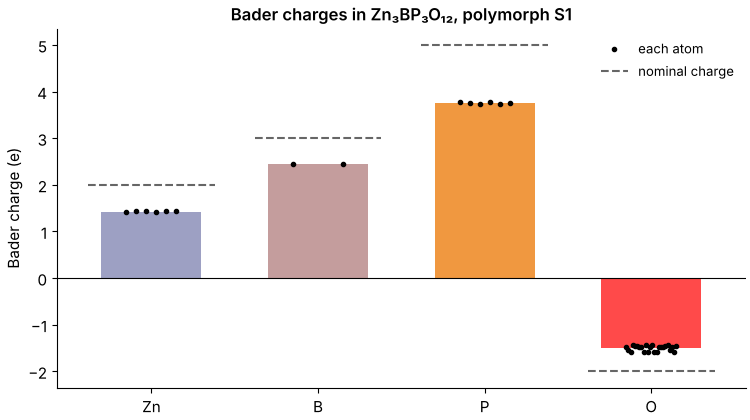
The Bader charge of each atom (dots) and each element's mean (bars), with the assumed nominal charges (dashed).

Neighbours are pairs with no third atom in the sphere that they span, and within 1.2 times either atom's nearest distance, with each distance scaled by the two covalent radii. A contact with under a fifth of the density of the densest one between the same elements is left out, as is one whose line dips twice. Along each pair's straight line the density of all electrons was interpolated, and its least value found. That lies close to the bond critical point of an unbent bond. It is low where closed shells touch, and higher where electrons are shared. Its place divides the distance into two radii.

| Pair | Distance (Å) | In the cell | Least density (e/Å³) | First radius (Å) | Second radius (Å) |
| --- | --- | --- | --- | --- | --- |
| P1–O12 | 1.486 | 2 | 1.653 | 0.61 | 0.88 |
| P3–O1 | 1.498 | 2 | 1.640 | 0.61 | 0.88 |
| P3–O6 | 1.512 | 2 | 1.585 | 0.62 | 0.89 |
| P2–O8 | 1.522 | 2 | 1.557 | 0.61 | 0.91 |
| P2–O7 | 1.523 | 2 | 1.556 | 0.61 | 0.91 |
| P1–O5 | 1.544 | 2 | 1.492 | 0.62 | 0.93 |
| P2–O4 | 1.544 | 2 | 1.491 | 0.62 | 0.93 |
| P1–O3 | 1.552 | 2 | 1.454 | 0.62 | 0.93 |
| P3–O10 | 1.554 | 2 | 1.471 | 0.62 | 0.93 |
| P1–O11 | 1.556 | 2 | 1.425 | 0.62 | 0.93 |
| P2–O9 | 1.563 | 2 | 1.412 | 0.63 | 0.94 |
| P3–O2 | 1.614 | 2 | 1.257 | 0.65 | 0.97 |
| B–O11 | 1.447 | 2 | 1.132 | 0.46 | 0.98 |
| B–O3 | 1.447 | 2 | 1.149 | 0.46 | 0.98 |
| B–O9 | 1.450 | 2 | 1.141 | 0.46 | 0.99 |
| B–O2 | 1.522 | 2 | 0.938 | 0.49 | 1.03 |
| Zn2–O12 | 1.895 | 2 | 0.658 | 0.93 | 0.97 |
| Zn1–O7 | 1.907 | 2 | 0.669 | 0.93 | 0.97 |
| Zn1–O6 | 1.908 | 2 | 0.665 | 0.93 | 0.97 |
| Zn3–O1 | 1.951 | 2 | 0.589 | 0.96 | 1.00 |
| Zn3–O4 | 1.964 | 2 | 0.584 | 0.96 | 1.00 |
| Zn2–O8 | 1.985 | 2 | 0.552 | 0.97 | 1.01 |
| Zn3–O10 | 1.998 | 2 | 0.546 | 0.98 | 1.02 |
| Zn3–O5 | 2.013 | 2 | 0.520 | 0.99 | 1.03 |
| Zn1–O5 | 2.019 | 2 | 0.517 | 0.99 | 1.03 |
| Zn2–O4 | 2.019 | 2 | 0.524 | 0.99 | 1.03 |
| Zn1–O2 | 2.060 | 2 | 0.472 | 0.99 | 1.07 |
| Zn2–O10 | 2.078 | 2 | 0.460 | 1.00 | 1.08 |

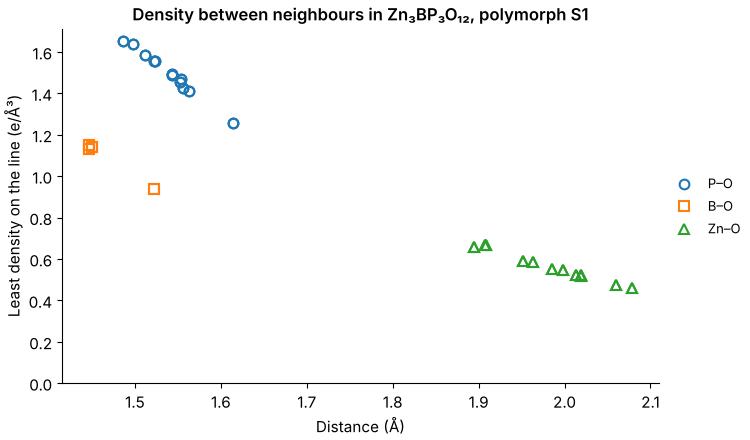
The least electron density on the straight line between each pair of neighbours, against their distance.

This is the density in e/Å³ along the densest contact of each pair of elements, against the share of the way from the first atom to the second.

| Share | P–O, 1.49 Å | B–O, 1.45 Å | Zn–O, 1.91 Å |
| --- | --- | --- | --- |
| 0.15 | 46.9 | 9.78 | 45.8 |
| 0.20 | 19.1 | 3.3 | 22.5 |
| 0.25 | 7.5 | 1.57 | 9.67 |
| 0.30 | 3.28 | 1.18 | 4.15 |
| 0.35 | 1.95 | 1.17 | 1.93 |
| 0.40 | 1.66 | 1.29 | 1.05 |
| 0.45 | 1.73 | 1.49 | 0.729 |
| 0.50 | 1.96 | 1.76 | 0.673 |
| 0.55 | 2.31 | 2.14 | 0.782 |
| 0.60 | 2.77 | 2.65 | 1.05 |
| 0.65 | 3.38 | 3.35 | 1.53 |
| 0.70 | 4.17 | 4.26 | 2.27 |
| 0.75 | 5.12 | 5.35 | 3.39 |
| 0.80 | 6.26 | 6.66 | 4.92 |
| 0.85 | 9.19 | 10.1 | 6.84 |

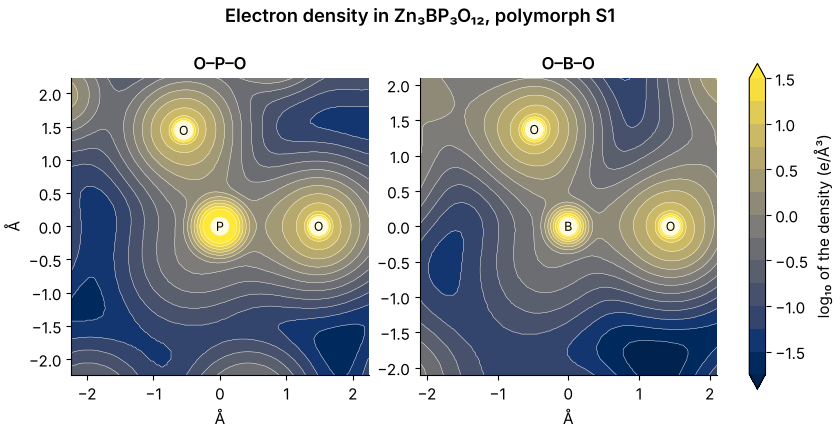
The density of all electrons in planes through O–P–O and O–B–O, with contours a quarter of a decade apart. Atoms within 0.35 Å of a plane are labelled.

The electron localisation function, ELF, is near 1 where electrons pair, 0.5 in a uniform gas, and near 0 between closed shells. It was found from the smooth valence orbitals on a grid of 42×48×54 points, so it is only qualitative near a nucleus, and means nothing inside the cores. These are its values along the same lines.

| Share | P–O | B–O | Zn–O |
| --- | --- | --- | --- |
| 0.25 | 0.27 | 0.41 | 0.03 |
| 0.30 | 0.47 | 0.64 | 0.07 |
| 0.35 | 0.64 | 0.78 | 0.12 |
| 0.40 | 0.74 | 0.85 | 0.16 |
| 0.45 | 0.80 | 0.88 | 0.17 |
| 0.50 | 0.83 | 0.89 | 0.23 |
| 0.55 | 0.84 | 0.89 | 0.43 |
| 0.60 | 0.83 | 0.88 | 0.68 |
| 0.65 | 0.80 | 0.85 | 0.82 |
| 0.70 | 0.74 | 0.79 | 0.85 |
| 0.75 | 0.65 | 0.70 | 0.83 |

| Pair | Mean ELF where the density is least |
| --- | --- |
| P–O | 0.80 |
| B–O | 0.68 |
| Zn–O | 0.17 |

Only the outer shell of B counts in this ELF, which raises it beside that element even where a bond is ionic. A high value there doesn't show covalent bonding.

Its maxima above 0.6 that lie over 0.45 Å from every nucleus mark bonding pairs, lone pairs, or the closed outer shell of an anion or a cation. One this close to a heavy atom can lie inside its core. In a void with almost no density the function is unreliable. Those over 0.5 Å beyond the nearest atom's covalent radius aren't listed. This is the highest beside each site.

| Nearest site | ELF | Fractional position | Distance (Å) | Next nearest | Its distance (Å) |
| --- | --- | --- | --- | --- | --- |
| O3 | 0.89 | 0.976 0.896 0.444 | 0.62 | B | 1.81 |
| O2 | 0.89 | 0.286 0.938 0.463 | 0.69 | B | 0.84 |
| O10 | 0.89 | 0.381 0.604 0.315 | 0.62 | P3 | 1.87 |
| O9 | 0.89 | 0.024 0.229 0.500 | 0.59 | B | 1.76 |
| O11 | 0.89 | 0.119 0.021 0.833 | 0.65 | B | 0.80 |
| O6 | 0.88 | 0.429 0.271 0.759 | 0.58 | P3 | 1.84 |
| O4 | 0.88 | 0.119 0.562 0.463 | 0.59 | P2 | 1.84 |
| O5 | 0.88 | 0.738 0.104 0.259 | 0.62 | P1 | 1.85 |
| O7 | 0.88 | 0.690 0.729 0.833 | 0.60 | P2 | 1.89 |
| O8 | 0.87 | 0.929 0.354 0.204 | 0.59 | P2 | 1.89 |
| O1 | 0.87 | 0.286 0.479 0.056 | 0.62 | P3 | 1.85 |
| O12 | 0.86 | 0.762 0.271 0.593 | 0.58 | P1 | 1.75 |

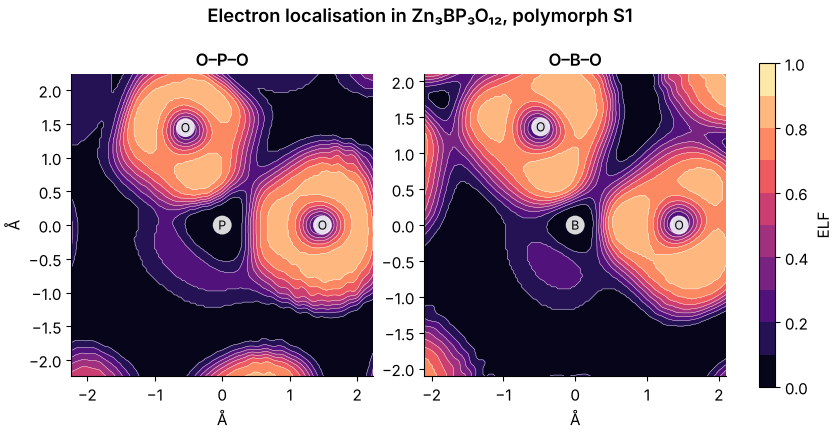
The electron localisation function of the valence electrons in planes through O–P–O and O–B–O. Atoms within 0.35 Å of a plane are labelled, and values inside their cores mean nothing. Any specks or ragged edges where the density is low are numerical noise.

VASP averages an electron's electrostatic energy in the smooth density over a small sphere round each nucleus. Between atoms of one element, a lower energy tends to bind the core electrons more tightly. It isn't a core level, which also feels exchange and correlation, and the true shape of the atom's own shells inside its sphere. So calculated core levels can split by more or less. These are VASP's values in eV, with the atoms in order of atomic number.

```
 average (electrostatic) potential at core
       1 -30.5821       2 -30.5820       3-119.5623       4-121.1741       5-120.5671
       6-120.1746       7-120.5509       8-119.9732       9-119.7853      10-119.8783
      11-120.4262      12-120.4001      13-120.7248      14-119.8242      15-120.1747
      16-120.4262      17-120.5673      18-119.5621      19-119.8243      20-119.7854
      21-119.9732      22-120.4001      23-121.1740      24-119.8782      25-120.7248
      26-120.5507      27-135.7381      28-135.3662      29-135.5126      30-135.7382
      31-135.5127      32-135.3660      33 -68.7097      34 -68.4897      35 -68.4996
      36 -68.7099      37 -68.4996      38 -68.4900
```

| Site | Energy at the core (eV) | Below the element's mean (eV) | Madelung potential of the Bader charges (V) | Of the nominal charges (V) |
| --- | --- | --- | --- | --- |
| Zn1 | -68.710 | +0.14 | -17.16 | -23.71 |
| Zn2 | -68.490 | -0.08 | -18.46 | -25.61 |
| Zn3 | -68.500 | -0.07 | -18.58 | -25.80 |
| B | -30.582 | 0.00 | -33.69 | -41.69 |
| P1 | -135.738 | +0.20 | -44.29 | -58.47 |
| P2 | -135.366 | -0.17 | -44.05 | -58.69 |
| P3 | -135.513 | -0.03 | -43.37 | -58.20 |
| O1 | -119.562 | -0.69 | +21.43 | +28.85 |
| O2 | -121.174 | +0.92 | +25.95 | +33.81 |
| O3 | -120.567 | +0.31 | +26.33 | +33.42 |
| O4 | -120.175 | -0.08 | +20.88 | +28.50 |
| O5 | -120.551 | +0.30 | +21.95 | +29.96 |
| O6 | -119.973 | -0.28 | +21.84 | +29.71 |
| O7 | -119.785 | -0.47 | +21.70 | +29.30 |
| O8 | -119.878 | -0.38 | +21.72 | +29.24 |
| O9 | -120.426 | +0.17 | +26.78 | +33.97 |
| O10 | -120.400 | +0.15 | +20.84 | +28.56 |
| O11 | -120.725 | +0.47 | +27.51 | +34.98 |
| O12 | -119.824 | -0.43 | +21.59 | +29.01 |

The Madelung potentials are Ewald sums over point charges at the other nuclei. A higher one binds electrons more tightly, but it leaves out the atom's own charge and the shapes of its neighbours, so it need not follow small shifts. Their energy, E = ½ Σ qV, is -28.29 eV per atom with the Bader charges and -49.76 with the nominal ones.
